# Isotope shifts of the vibrations: KRb4Mg9Au4H27, polymorph F1

The nominal charges in KRb4Mg9Au4H27 are K +1, Rb +1, Mg +2, Au +1 and H -1.

## Ordering F1-1 (P1)

It stands for 59% of the polymorph at 300 K. Its modes are its own, so what follows isn't averaged with other orderings.

The modes are from r²SCAN+rVV10, in our DFT code.

Changing an isotope changes the masses and leaves the force constants alone, so the shifts show which atoms each line belongs to. The dynamical matrix was built again from the force constants that were calculated for the vibrations at Γ, with each of the elements below in turn given another mass, and modes were paired by the overlap of their eigenvectors. A star marks a pair whose squared overlap is under 0.7, where the new mass mixes neighbouring modes and the shift means little. The masses are physical constants.

| Element | Usual mass (amu) | Substituted mass (amu) |
| --- | --- | --- |
| H | 1.008 | 2.014 |
| Mg | 24.305 | 25.983 |
| K | 39.098 | 40.962 |
| Rb | 85.468 | 86.909 |

| cm⁻¹ | Symmetry | H's share (%), and shift with ²H (cm⁻¹) | Mg's share (%), and shift with ²⁶Mg (cm⁻¹) | K's share (%), and shift with ⁴¹K (cm⁻¹) | Rb's share (%), and shift with ⁸⁷Rb (cm⁻¹) |
| --- | --- | --- | --- | --- | --- |
| 29.7 | A | 1, -0.16 | 3, -0.03 | 0, 0.00 | 35, -0.09 |
| 32.1 | A | 2, -0.33 | 11, -0.13 | 0, 0.00 | 24, -0.07 |
| 33.8 | A | 1, -0.21 | 3, -0.03 | 3, -0.02 | 9, -0.03 |
| 39.4 | A | 1, -0.15 | 0, -0.01 | 0, 0.00 | 27, -0.09 |
| 40.4 | A | 1, -0.27 | 8, -0.11 | 0, 0.00 | 33, -0.11 |
| 43.0 | A | 1, -0.21 | 3, -0.04 | 1, -0.01 | 9, -0.03 |
| 45.3 | A | 1, -0.29 | 7, -0.12 | 0, 0.00 | 21, -0.08 |
| 46.4 | A | 1, -0.25 | 6, -0.09 | 0, 0.00 | 38, -0.15 |
| 50.3 | A | 2, -0.52 | 15, -0.27 | 0, 0.00 | 34, -0.15 |
| 52.1 | A | 1, -0.23 | 3, -0.05 | 0, 0.00 | 45, -0.20 |
| 54.1 | A | 2, -0.49 | 13, -0.26 | 0, 0.00 | 30, -0.14 |
| 56.4 | A | 1, -0.36 | 12, -0.22 | 4, -0.06 | 50, -0.23 |
| 57.6 | A | 2, -0.44 | 13, -0.26 | 2, -0.03 | 40, -0.19 |
| 59.2 | A | 2, -0.60 | 23, -0.43 | 3, -0.04 | 43, -0.21 |
| 65.5 | A | 1, -0.41 | 12, -0.29 | 5, -0.08 | 69, -0.38 |
| 66.4 | A | 2, -0.57 | 17, -0.35 | 6, -0.09 | 51, -0.28 |
| 68.4 | A | 2, -0.56 | 17, -0.37 | 2, -0.04 | 49, -0.28 |
| 72.6 | A | 1, -0.21 | 5, -0.11 | 0, -0.01 | 71, -0.43 |
| 73.8 | A | 0, -0.17 | 2, -0.05 | 1, -0.02 | 69, -0.42 |
| 82.8 | A | 1, -0.46 | 7, -0.20 | 1, -0.03 | 75, -0.52 |
| 90.4 | A | 1, -0.43 | 9, -0.25 | 2, -0.04 | 70, -0.53 |
| 92.1 | A | 1, -0.29 | 3, -0.09 | 5, -0.12 | 81, -0.62 |
| 96.4 | A | 1, -0.53 | 3, -0.11 | 1, -0.03 | 72, -0.58 |
| 107.5 | A | 1, -0.77 | 6, -0.24 | 70, -1.73 | 17, -0.15 |
| 114.4 | A | 1, -0.42 | 8, -0.31 | 67, -1.77 | 21, -0.20 |
| 117.2 | A | 1, -0.96 | 11, -0.48 | 74, -2.01 | 5, -0.05 |
| 140.2 | A | 4, -3.30 | 93, -4.28 | 0, -0.01 | 2, -0.02 |
| 141.5 | A | 4, -3.17 | 89, -4.15 | 4, -0.12 | 1, -0.01 |
| 144.2 | A | 5, -3.58 | 78, -3.73 | 7, -0.23 | 8, -0.09 |
| 153.1 | A | 4, -3.27 | 86, -4.33 | 3, -0.10 | 4, -0.05 |
| 161.2 | A | 6, -5.32 | 81, -4.29 | 6, -0.23 | 6, -0.08 |
| 162.9 | A | 5, -4.10 | 92, -4.91 | 1, -0.05 | 1, -0.02 |
| 165.0 | A | 5, -4.03 | 93, -5.05 | 1, -0.04 | 1, -0.01 |
| 168.6 | A | 4, -3.66 | 87, -4.78 | 7, -0.24 | 2, -0.02 |
| 169.9 | A | 4, -3.30 | 95, -5.27 | 1, -0.02 | 1, -0.01 |
| 181.0 | A | 4, -3.93 | 92, -5.50 | 2, -0.07 | 1, -0.02 |
| 183.3 | A | 4, -4.20 | 93, -5.61 | 1, -0.04 | 1, -0.01 |
| 188.6 | A | 5, -4.88 | 86, -5.33 | 3, -0.14 | 5, -0.08 |
| 195.7 | A | 3, -3.32 | 96, -6.17 | 0, -0.01 | 1, -0.01 |
| 198.6 | A | 4, -4.57 | 92, -6.03 | 0, -0.01 | 1, -0.02 |
| 209.8 | A | 6, -7.27 | 90, -6.22 | 1, -0.06 | 1, -0.01 |
| 242.8 | A | 5, -6.79 | 93, -7.46 | 0, 0.00 | 0, 0.00 |
| 251.4 | A | 3, -5.05* | 97, -8.04 | 0, 0.00 | 0, 0.00 |
| 255.0 | A | 2, -5.57* | 97, -8.16 | 0, 0.00 | 0, 0.00 |
| 287.2 | A | 4, -6.16 | 95, -9.02 | 0, -0.01 | 0, 0.00 |
| 314.1 | A | 88, -85.25 | 11, -2.38 | 0, 0.00 | 1, -0.02 |
| 322.9 | A | 25, 9.44* | 75, -7.89 | 0, -0.01 | 0, 0.00 |
| 327.6 | A | 10, -5.21* | 90, -9.02 | 0, 0.00 | 0, 0.00 |
| 338.3 | A | 6, -11.15* | 94, -10.55 | 0, 0.00 | 0, 0.00 |
| 341.2 | A | 5, -6.86* | 95, -10.64 | 0, -0.01 | 0, 0.00 |
| 352.9 | A | 11, -4.03 | 89, -10.98 | 0, 0.00 | 0, 0.00 |
| 353.4 | A | 3, -2.27 | 97, -11.24 | 0, 0.00 | 0, 0.00 |
| 358.2 | A | 73, -102.38* | 27, -2.21 | 0, -0.01 | 0, 0.00 |
| 376.8 | A | 92, -105.26* | 7, -0.76 | 0, -0.02 | 0, -0.01 |
| 381.8 | A | 91, -114.11* | 9, -0.90 | 0, -0.01 | 1, -0.02 |
| 432.5 | A | 96, -124.91 | 4, -0.55 | 0, 0.00 | 0, -0.01 |
| 469.9 | A | 95, -128.41* | 5, -0.71 | 0, -0.01 | 0, 0.00 |
| 493.4 | A | 95, -131.98 | 5, -0.72 | 0, -0.01 | 0, 0.00 |
| 495.1 | A | 95, -133.41 | 4, -0.69 | 0, -0.01 | 0, -0.01 |
| 510.3 | A | 96, -139.60 | 4, -0.64 | 0, -0.04 | 0, 0.00 |
| 526.7 | A | 97, -146.06 | 3, -0.53 | 0, -0.02 | 0, 0.00 |
| 534.7 | A | 97, -150.93 | 3, -0.44 | 0, -0.01 | 0, 0.00 |
| 547.8 | A | 98, -156.09 | 2, -0.26 | 0, -0.02 | 0, 0.00 |
| 552.7 | A | 98, -156.02 | 2, -0.30 | 0, -0.01 | 0, -0.01 |
| 565.4 | A | 98, -160.01 | 2, -0.38 | 0, -0.01 | 0, 0.00 |
| 574.7 | A | 98, -164.58 | 1, -0.21 | 0, -0.01 | 0, 0.00 |
| 588.1 | A | 98, -166.25 | 2, -0.43 | 0, 0.00 | 0, 0.00 |
| 602.9 | A | 97, -167.74 | 3, -0.58 | 0, 0.00 | 0, 0.00 |
| 637.5 | A | 98, -182.97 | 1, -0.30 | 0, 0.00 | 0, 0.00 |
| 663.3 | A | 98, -190.13 | 2, -0.35 | 0, 0.00 | 0, 0.00 |
| 679.5 | A | 98, -193.26 | 2, -0.39 | 0, 0.00 | 0, 0.00 |
| 685.2 | A | 97, -193.61 | 2, -0.55 | 0, 0.00 | 0, 0.00 |
| 744.0 | A | 98, -211.91 | 2, -0.50 | 0, 0.00 | 0, 0.00 |
| 755.9 | A | 98, -214.50 | 2, -0.40 | 0, -0.01 | 0, 0.00 |
| 775.5 | A | 97, -219.83 | 3, -0.69 | 0, 0.00 | 0, 0.00 |
| 787.6 | A | 97, -223.68 | 2, -0.63 | 0, 0.00 | 0, 0.00 |
| 796.5 | A | 99, -230.51 | 0, -0.09 | 0, 0.00 | 0, 0.00 |
| 799.9 | A | 99, -230.75 | 0, -0.10 | 0, 0.00 | 0, 0.00 |
| 815.2 | A | 99, -236.62 | 0, -0.02 | 0, 0.00 | 0, 0.00 |
| 821.0 | A | 99, -237.39 | 1, -0.17 | 0, 0.00 | 0, 0.00 |
| 825.3 | A | 99, -237.94 | 1, -0.26 | 0, 0.00 | 0, 0.00 |
| 851.4 | A | 99, -245.41 | 1, -0.33 | 0, 0.00 | 0, 0.00 |
| 871.5 | A | 97, -247.07 | 3, -0.79 | 0, 0.00 | 0, 0.00 |
| 897.2 | A | 98, -257.30 | 2, -0.48 | 0, 0.00 | 0, 0.00 |
| 900.5 | A | 98, -256.19 | 2, -0.61 | 0, 0.00 | 0, 0.00 |
| 911.7 | A | 99, -262.69 | 1, -0.39 | 0, 0.00 | 0, 0.00 |
| 915.9 | A | 98, -262.30 | 2, -0.49 | 0, 0.00 | 0, 0.00 |
| 931.1 | A | 99, -269.89 | 1, -0.17 | 0, 0.00 | 0, 0.00 |
| 932.4 | A | 99, -268.27 | 1, -0.28 | 0, 0.00 | 0, 0.00 |
| 938.0 | A | 98, -267.35 | 2, -0.61 | 0, 0.00 | 0, 0.00 |
| 949.7 | A | 98, -271.51 | 2, -0.52 | 0, 0.00 | 0, 0.00 |
| 967.3 | A | 98, -276.61 | 2, -0.58 | 0, -0.01 | 0, 0.00 |
| 975.5 | A | 98, -279.66 | 1, -0.41 | 0, 0.00 | 0, 0.00 |
| 982.4 | A | 98, -278.37* | 2, -0.60 | 0, -0.01 | 0, 0.00 |
| 988.3 | A | 99, -288.30 | 1, -0.19 | 0, 0.00 | 0, 0.00 |
| 1010.3 | A | 95, -276.42 | 5, -1.58 | 0, 0.00 | 0, 0.00 |
| 1022.3 | A | 98, -293.69 | 2, -0.56 | 0, 0.00 | 0, 0.00 |
| 1059.1 | A | 97, -298.32 | 3, -0.93 | 0, 0.00 | 0, 0.00 |
| 1061.1 | A | 98, -305.53 | 2, -0.52 | 0, 0.00 | 0, 0.00 |
| 1084.2 | A | 98, -311.58 | 2, -0.71 | 0, 0.00 | 0, 0.00 |
| 1094.3 | A | 99, -313.58* | 1, -0.36 | 0, 0.00 | 0, 0.00 |
| 1096.6 | A | 100, -319.19 | 0, -0.16 | 0, 0.00 | 0, 0.00 |
| 1106.8 | A | 99, -320.15 | 1, -0.32 | 0, 0.00 | 0, 0.00 |
| 1111.9 | A | 99, -323.11 | 1, -0.31 | 0, 0.00 | 0, 0.00 |
| 1113.5 | A | 99, -321.92* | 1, -0.30 | 0, 0.00 | 0, 0.00 |
| 1117.7 | A | 99, -322.66* | 1, -0.29 | 0, 0.00 | 0, 0.00 |
| 1119.4 | A | 99, -322.11 | 1, -0.37 | 0, 0.00 | 0, 0.00 |
| 1137.4 | A | 99, -328.02 | 1, -0.40 | 0, 0.00 | 0, 0.00 |
| 1154.1 | A | 99, -334.19 | 1, -0.29 | 0, 0.00 | 0, 0.00 |
| 1165.3 | A | 99, -337.33 | 1, -0.30 | 0, 0.00 | 0, 0.00 |
| 1186.3 | A | 99, -343.34 | 1, -0.31 | 0, 0.00 | 0, 0.00 |
| 1199.8 | A | 99, -348.22 | 1, -0.24 | 0, 0.00 | 0, 0.00 |
| 1201.5 | A | 99, -349.19 | 0, -0.19 | 0, 0.00 | 0, 0.00 |
| 1207.9 | A | 99, -349.66 | 1, -0.30 | 0, 0.00 | 0, 0.00 |
| 1218.8 | A | 99, -353.08 | 1, -0.28 | 0, 0.00 | 0, 0.00 |
| 1250.7 | A | 99, -361.41 | 1, -0.37 | 0, 0.00 | 0, 0.00 |
| 1263.0 | A | 99, -364.97 | 1, -0.37 | 0, 0.00 | 0, 0.00 |
| 1282.8 | A | 99, -370.24 | 1, -0.43 | 0, 0.00 | 0, 0.00 |
| 1302.8 | A | 99, -373.66 | 1, -0.62 | 0, 0.00 | 0, 0.00 |
| 1329.8 | A | 99, -381.90 | 1, -0.60 | 0, 0.00 | 0, 0.00 |
| 1360.1 | A | 100, -395.70 | 0, -0.13 | 0, 0.00 | 0, 0.00 |
| 1375.3 | A | 100, -400.38 | 0, -0.17 | 0, 0.00 | 0, 0.00 |
| 1399.8 | A | 100, -407.78 | 0, -0.12 | 0, 0.00 | 0, 0.00 |
| 1428.7 | A | 99, -415.19 | 1, -0.24 | 0, 0.00 | 0, 0.00 |
| 1644.8 | A | 99, -476.83 | 0, -0.01 | 0, 0.00 | 0, 0.00 |
| 1798.1 | A | 99, -520.57 | 0, -0.01 | 0, 0.00 | 0, 0.00 |
| 1805.7 | A | 99, -522.75 | 0, -0.01 | 0, 0.00 | 0, 0.00 |
| 1817.2 | A | 99, -526.08 | 0, -0.01 | 0, 0.00 | 0, 0.00 |
| 1907.1 | A | 100, -557.50 | 0, 0.00 | 0, 0.00 | 0, 0.00 |
| 2089.1 | A | 100, -610.93 | 0, -0.01 | 0, 0.00 | 0, 0.00 |
| 2091.3 | A | 100, -611.69 | 0, -0.01 | 0, 0.00 | 0, 0.00 |
| 2102.4 | A | 100, -614.92 | 0, -0.01 | 0, 0.00 | 0, 0.00 |

For a small change of mass, or a mode that the element dominates, and unless the mode mixes with a near one of its own symmetry, a shift is close to ω[√(1 − s(1 − m/m′)) − 1], where m and m′ are the two masses and s is the element's share of the kinetic energy. That is exact for a diatomic molecule, and for any mode to first order in the change of mass. For the mode at 2102 cm⁻¹ (A) with ²H that is 2102.4 × [√(1 − 1.000 × 0.4995) − 1] = -614.92 cm⁻¹, against -614.92 from the whole matrix. The shifts are harmonic, and leave out the change of volume and the disorder of a mixture of isotopes.

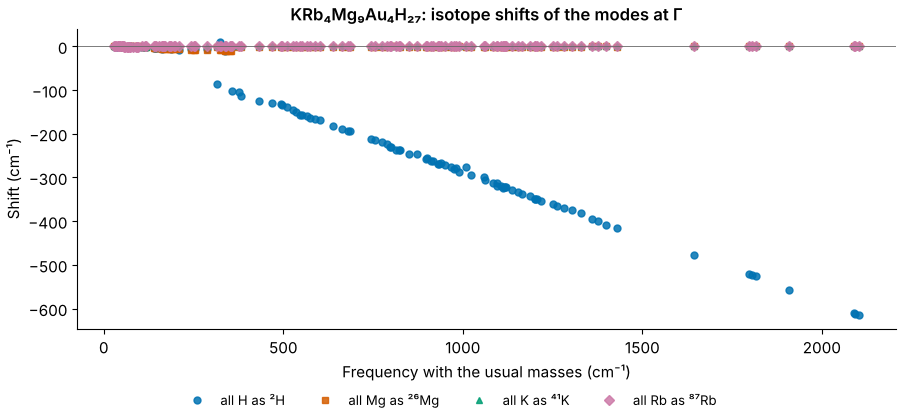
How far each real mode at Γ of ordering F1-1 (P1) moves when all atoms of one element are given another isotope's mass.

## Ordering F1-2 (P1)

It stands for 33% of the polymorph at 300 K. Its modes are its own, so what follows isn't averaged with other orderings.

The modes are from r²SCAN+rVV10, in our DFT code.

Changing an isotope changes the masses and leaves the force constants alone, so the shifts show which atoms each line belongs to. The dynamical matrix was built again from the force constants that were calculated for the vibrations at Γ, with each of the elements below in turn given another mass, and modes were paired by the overlap of their eigenvectors. A star marks a pair whose squared overlap is under 0.7, where the new mass mixes neighbouring modes and the shift means little. The masses are physical constants.

| Element | Usual mass (amu) | Substituted mass (amu) |
| --- | --- | --- |
| H | 1.008 | 2.014 |
| Mg | 24.305 | 25.983 |
| K | 39.098 | 40.962 |
| Rb | 85.468 | 86.909 |

| cm⁻¹ | Symmetry | H's share (%), and shift with ²H (cm⁻¹) | Mg's share (%), and shift with ²⁶Mg (cm⁻¹) | K's share (%), and shift with ⁴¹K (cm⁻¹) | Rb's share (%), and shift with ⁸⁷Rb (cm⁻¹) |
| --- | --- | --- | --- | --- | --- |
| 30.4 | A | 1, -0.17 | 4, -0.04 | 2, -0.01 | 29, -0.07 |
| 33.0 | A | 1, -0.20 | 2, -0.02 | 0, 0.00 | 13, -0.04 |
| 34.3 | A | 2, -0.34 | 10, -0.12 | 2, -0.02 | 18, -0.05 |
| 39.3 | A | 1, -0.19 | 3, -0.05 | 1, -0.01 | 24, -0.08 |
| 41.2 | A | 1, -0.23 | 5, -0.08 | 1, -0.01 | 31, -0.11 |
| 43.0 | A | 1, -0.19 | 2, -0.03 | 0, 0.00 | 18, -0.07 |
| 46.6 | A | 1, -0.33 | 9, -0.15 | 1, -0.01 | 25, -0.10 |
| 47.5 | A | 1, -0.18 | 2, -0.03 | 1, -0.01 | 42, -0.17 |
| 51.3 | A | 2, -0.63 | 21, -0.38 | 1, -0.01 | 29, -0.13 |
| 53.3 | A | 1, -0.23 | 3, -0.06 | 2, -0.03 | 26, -0.12 |
| 54.3 | A | 1, -0.36 | 6, -0.13 | 0, -0.01 | 32, -0.14 |
| 55.5 | A | 2, -0.48 | 16, -0.30 | 4, -0.05 | 51, -0.23 |
| 56.2 | A | 1, -0.32 | 7, -0.13 | 0, 0.00 | 58, -0.27 |
| 58.9 | A | 3, -0.70 | 28, -0.53 | 3, -0.04 | 45, -0.22 |
| 61.7 | A | 2, -0.52 | 14, -0.28 | 2, -0.02 | 49, -0.25 |
| 66.6 | A | 2, -0.54 | 16, -0.36 | 2, -0.04 | 52, -0.29 |
| 68.8 | A | 1, -0.31 | 11, -0.23 | 8, -0.15 | 47, -0.27 |
| 71.7 | A | 1, -0.24 | 4, -0.10 | 0, 0.00 | 63, -0.37 |
| 77.7 | A | 1, -0.31 | 8, -0.20 | 25, -0.48 | 58, -0.38 |
| 82.5 | A | 1, -0.41 | 4, -0.12 | 2, -0.05 | 78, -0.53 |
| 85.4 | A | 1, -0.37 | 5, -0.15 | 1, -0.02 | 82, -0.58 |
| 91.0 | A | 1, -0.43 | 14, -0.40 | 31, -0.64 | 47, -0.36 |
| 93.5 | A | 0, -0.20 | 3, -0.10 | 1, -0.01 | 85, -0.66 |
| 100.5 | A | 0, -0.20 | 3, -0.10 | 18, -0.38 | 69, -0.57 |
| 112.4 | A | 2, -1.16 | 6, -0.26 | 71, -1.83 | 12, -0.11 |
| 126.3 | A | 5, -3.27 | 18, -0.87 | 67, -2.00 | 2, -0.02 |
| 139.8 | A | 4, -2.78 | 91, -4.21 | 1, -0.02 | 3, -0.04 |
| 141.2 | A | 4, -2.93 | 90, -4.13 | 4, -0.11 | 1, -0.01 |
| 146.5 | A | 5, -3.38 | 68, -3.30 | 16, -0.50 | 10, -0.12 |
| 153.0 | A | 4, -3.09 | 86, -4.25 | 4, -0.14 | 4, -0.05 |
| 161.3 | A | 6, -5.72 | 85, -4.58 | 5, -0.20 | 3, -0.04 |
| 162.4 | A | 5, -4.28 | 90, -4.80 | 2, -0.06 | 2, -0.03 |
| 164.1 | A | 5, -3.95 | 92, -4.95 | 2, -0.07 | 1, -0.01 |
| 166.0 | A | 5, -3.49 | 88, -4.73 | 4, -0.12 | 3, -0.04 |
| 169.3 | A | 4, -3.23 | 95, -5.28 | 0, -0.01 | 1, -0.01 |
| 180.7 | A | 4, -3.75 | 93, -5.51 | 0, -0.02 | 3, -0.04 |
| 183.3 | A | 4, -4.46 | 93, -5.62 | 0, -0.01 | 1, -0.02 |
| 187.0 | A | 6, -5.19 | 88, -5.39 | 2, -0.10 | 4, -0.06 |
| 194.9 | A | 3, -3.40 | 96, -6.13 | 0, -0.02 | 0, -0.01 |
| 197.6 | A | 4, -4.72 | 92, -5.97 | 0, -0.02 | 1, -0.01 |
| 208.0 | A | 6, -6.74 | 91, -6.20 | 1, -0.03 | 1, -0.01 |
| 243.5 | A | 5, -8.17 | 93, -7.49 | 0, -0.01 | 0, 0.00 |
| 251.8 | A | 3, -3.57 | 97, -8.04 | 0, 0.00 | 0, 0.00 |
| 255.0 | A | 3, -2.25 | 97, -8.16 | 0, 0.00 | 0, 0.00 |
| 287.0 | A | 4, -5.91 | 95, -9.02 | 0, 0.00 | 0, 0.00 |
| 315.3 | A | 45, -74.89* | 54, -6.46 | 0, -0.02 | 0, 0.00 |
| 324.4 | A | 10, -4.73* | 90, -9.78 | 0, -0.01 | 0, 0.00 |
| 335.3 | A | 65, -91.22* | 33, -6.78* | 1, -0.07 | 0, -0.01 |
| 337.5 | A | 6, -12.02* | 94, -10.51 | 0, 0.00 | 0, 0.00 |
| 341.2 | A | 19, -7.22* | 80, -6.15* | 0, -0.02 | 0, 0.00 |
| 344.9 | A | 63, -13.85* | 36, -1.28* | 0, -0.01 | 0, -0.01 |
| 352.6 | A | 8, -4.46 | 92, -12.61* | 0, 0.00 | 0, 0.00 |
| 353.3 | A | 3, -2.67 | 97, -11.07 | 0, 0.00 | 0, 0.00 |
| 367.2 | A | 87, -104.61* | 12, -1.14 | 0, 0.00 | 0, -0.01 |
| 386.4 | A | 93, -111.39* | 5, -0.61 | 1, -0.07 | 0, -0.01 |
| 425.6 | A | 95, -124.39* | 5, -0.64 | 0, -0.01 | 0, -0.01 |
| 467.7 | A | 95, -127.01* | 5, -0.68 | 0, -0.01 | 0, 0.00 |
| 490.1 | A | 95, -130.90* | 5, -0.76 | 0, -0.01 | 0, -0.01 |
| 494.6 | A | 95, -133.33 | 4, -0.68 | 0, 0.00 | 0, 0.00 |
| 514.2 | A | 96, -139.68 | 4, -0.70 | 0, 0.00 | 0, 0.00 |
| 529.1 | A | 97, -147.08 | 3, -0.49 | 0, -0.01 | 0, 0.00 |
| 546.0 | A | 96, -152.65 | 3, -0.61 | 0, -0.03 | 0, -0.01 |
| 556.3 | A | 99, -159.47 | 1, -0.22 | 0, 0.00 | 0, 0.00 |
| 562.3 | A | 98, -159.24 | 1, -0.26 | 0, -0.01 | 0, -0.01 |
| 569.4 | A | 97, -159.07* | 3, -0.55 | 0, -0.01 | 0, 0.00 |
| 575.7 | A | 99, -164.61* | 1, -0.22 | 0, 0.00 | 0, 0.00 |
| 596.7 | A | 98, -169.41 | 2, -0.45 | 0, 0.00 | 0, 0.00 |
| 599.6 | A | 98, -168.02 | 2, -0.39 | 0, -0.02 | 0, -0.01 |
| 641.4 | A | 99, -184.45 | 1, -0.27 | 0, 0.00 | 0, 0.00 |
| 671.8 | A | 98, -192.92 | 1, -0.33 | 0, -0.01 | 0, 0.00 |
| 679.0 | A | 98, -193.18 | 2, -0.39 | 0, 0.00 | 0, 0.00 |
| 690.2 | A | 97, -194.82 | 3, -0.56 | 0, 0.00 | 0, 0.00 |
| 750.4 | A | 97, -212.39 | 2, -0.58 | 0, 0.00 | 0, 0.00 |
| 771.5 | A | 99, -221.54 | 1, -0.28 | 0, 0.00 | 0, 0.00 |
| 775.6 | A | 97, -219.62 | 3, -0.67 | 0, 0.00 | 0, 0.00 |
| 786.6 | A | 97, -222.63 | 3, -0.67 | 0, 0.00 | 0, 0.00 |
| 804.5 | A | 99, -232.05 | 1, -0.18 | 0, 0.00 | 0, 0.00 |
| 807.9 | A | 99, -233.47 | 0, -0.09 | 0, -0.01 | 0, 0.00 |
| 814.9 | A | 99, -235.85 | 0, -0.09 | 0, -0.01 | 0, 0.00 |
| 823.0 | A | 99, -238.86 | 0, -0.03 | 0, -0.01 | 0, 0.00 |
| 829.7 | A | 99, -239.13 | 1, -0.34 | 0, 0.00 | 0, 0.00 |
| 848.1 | A | 99, -243.92 | 1, -0.36 | 0, 0.00 | 0, 0.00 |
| 872.0 | A | 97, -247.29 | 3, -0.78 | 0, 0.00 | 0, 0.00 |
| 890.9 | A | 98, -254.97 | 2, -0.55 | 0, 0.00 | 0, 0.00 |
| 899.5 | A | 98, -254.97 | 2, -0.61 | 0, 0.00 | 0, 0.00 |
| 901.9 | A | 99, -260.70 | 1, -0.31 | 0, 0.00 | 0, 0.00 |
| 920.5 | A | 98, -265.29* | 2, -0.49 | 0, 0.00 | 0, 0.00 |
| 924.2 | A | 99, -265.55* | 1, -0.29 | 0, 0.00 | 0, 0.00 |
| 931.6 | A | 98, -264.95 | 2, -0.65 | 0, 0.00 | 0, 0.00 |
| 941.6 | A | 99, -271.36 | 1, -0.32 | 0, 0.00 | 0, 0.00 |
| 951.9 | A | 99, -275.50 | 1, -0.21 | 0, 0.00 | 0, 0.00 |
| 964.2 | A | 98, -274.85 | 2, -0.57 | 0, 0.00 | 0, 0.00 |
| 970.5 | A | 98, -276.74 | 2, -0.58 | 0, 0.00 | 0, 0.00 |
| 978.9 | A | 98, -279.14* | 2, -0.61 | 0, 0.00 | 0, 0.00 |
| 988.6 | A | 99, -286.28* | 1, -0.20 | 0, 0.00 | 0, 0.00 |
| 1006.6 | A | 95, -275.50 | 5, -1.67 | 0, 0.00 | 0, 0.00 |
| 1019.5 | A | 98, -292.00 | 2, -0.54 | 0, 0.00 | 0, 0.00 |
| 1052.3 | A | 98, -299.93 | 2, -0.78 | 0, 0.00 | 0, 0.00 |
| 1060.6 | A | 98, -302.23 | 2, -0.59 | 0, 0.00 | 0, 0.00 |
| 1083.6 | A | 98, -310.32* | 2, -0.77 | 0, 0.00 | 0, 0.00 |
| 1093.2 | A | 99, -316.25* | 1, -0.26 | 0, 0.00 | 0, 0.00 |
| 1096.8 | A | 100, -318.08* | 0, -0.17 | 0, 0.00 | 0, 0.00 |
| 1103.4 | A | 99, -319.03 | 1, -0.35 | 0, 0.00 | 0, 0.00 |
| 1108.7 | A | 99, -319.97 | 1, -0.33 | 0, 0.00 | 0, 0.00 |
| 1112.4 | A | 99, -321.25 | 1, -0.35 | 0, 0.00 | 0, 0.00 |
| 1117.8 | A | 100, -325.60 | 0, -0.11 | 0, 0.00 | 0, 0.00 |
| 1124.1 | A | 99, -324.87 | 1, -0.33 | 0, 0.00 | 0, 0.00 |
| 1134.3 | A | 99, -326.45 | 1, -0.44 | 0, 0.00 | 0, 0.00 |
| 1152.5 | A | 99, -334.22 | 1, -0.26 | 0, 0.00 | 0, 0.00 |
| 1159.8 | A | 99, -335.59 | 1, -0.30 | 0, 0.00 | 0, 0.00 |
| 1180.1 | A | 99, -342.26 | 1, -0.26 | 0, 0.00 | 0, 0.00 |
| 1183.7 | A | 99, -342.52 | 1, -0.30 | 0, 0.00 | 0, 0.00 |
| 1201.6 | A | 100, -349.60 | 0, -0.17 | 0, 0.00 | 0, 0.00 |
| 1203.7 | A | 99, -347.99 | 1, -0.34 | 0, 0.00 | 0, 0.00 |
| 1215.4 | A | 99, -352.09 | 1, -0.29 | 0, 0.00 | 0, 0.00 |
| 1244.0 | A | 99, -359.06 | 1, -0.40 | 0, 0.00 | 0, 0.00 |
| 1259.6 | A | 99, -364.17 | 1, -0.36 | 0, 0.00 | 0, 0.00 |
| 1280.2 | A | 99, -369.47 | 1, -0.43 | 0, 0.00 | 0, 0.00 |
| 1299.8 | A | 99, -373.15 | 1, -0.59 | 0, 0.00 | 0, 0.00 |
| 1330.9 | A | 99, -382.41 | 1, -0.59 | 0, 0.00 | 0, 0.00 |
| 1367.5 | A | 100, -397.64 | 0, -0.15 | 0, 0.00 | 0, 0.00 |
| 1371.0 | A | 100, -398.94 | 0, -0.18 | 0, 0.00 | 0, 0.00 |
| 1406.1 | A | 100, -409.64 | 0, -0.12 | 0, 0.00 | 0, 0.00 |
| 1431.7 | A | 99, -415.97 | 1, -0.24 | 0, 0.00 | 0, 0.00 |
| 1615.4 | A | 99, -468.55 | 0, -0.01 | 0, 0.00 | 0, 0.00 |
| 1797.9 | A | 99, -520.53 | 0, -0.01 | 0, 0.00 | 0, 0.00 |
| 1806.0 | A | 99, -522.81 | 0, -0.01 | 0, 0.00 | 0, 0.00 |
| 1816.4 | A | 99, -525.92 | 0, -0.01 | 0, 0.00 | 0, 0.00 |
| 1892.4 | A | 100, -553.02 | 0, 0.00 | 0, 0.00 | 0, 0.00 |
| 2089.6 | A | 100, -611.04 | 0, -0.01 | 0, 0.00 | 0, 0.00 |
| 2091.3 | A | 100, -611.69 | 0, -0.01 | 0, 0.00 | 0, 0.00 |
| 2097.1 | A | 100, -613.35 | 0, -0.01 | 0, 0.00 | 0, 0.00 |

For a small change of mass, or a mode that the element dominates, and unless the mode mixes with a near one of its own symmetry, a shift is close to ω[√(1 − s(1 − m/m′)) − 1], where m and m′ are the two masses and s is the element's share of the kinetic energy. That is exact for a diatomic molecule, and for any mode to first order in the change of mass. For the mode at 2097 cm⁻¹ (A) with ²H that is 2097.1 × [√(1 − 1.000 × 0.4995) − 1] = -613.36 cm⁻¹, against -613.35 from the whole matrix. The shifts are harmonic, and leave out the change of volume and the disorder of a mixture of isotopes.

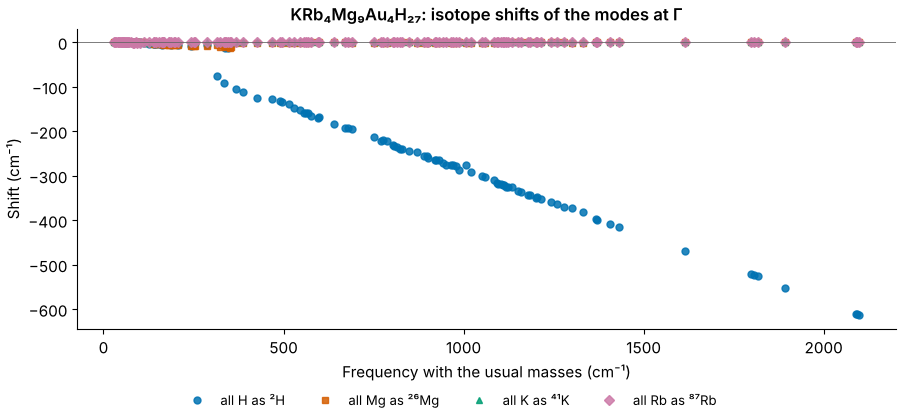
How far each real mode at Γ of ordering F1-2 (P1) moves when all atoms of one element are given another isotope's mass.
